# Piezoelectricity, polarisation and second harmonics: HgXe2F6, polymorph S1

The nominal charges in HgXe2F6 are Hg +2, Xe +2 and F -1.

## Strained cells

The point group mm2 has no inversion centre, so a strain can polarise the crystal. The relaxed cell was strained in each of the six ways, in both senses, with the atoms held at their fractional places. Each cell gave its polarisation as a Berry phase, its stress and its forces, in r²SCAN+rVV10 in our DFT code, on a mesh of 8×8×1 k-points. Shears are engineering strains, and a positive stress is a tension. The phases are along the cell's three vectors, in cycles, and only their changes mean anything. For each cell our DFT code printed the axis, the mesh, and the electronic, ionic and total phases, and returned the stress in GPa, as xx, yy, zz, yz, xz and xy, and the forces in eV/Å:

```
strain xx +1%
b1 8×8×1 -0.36896108 208.58566741 208.21670632
b2 8×8×1 -1.00000000 117.00000000 116.00000000
b3 8×8×1 -0.98068247 259.98068196 258.99999949
stress 0.5780 0.3282 0.3165 0.0000 0.0000 0.0000
F1 0.00001 0.00000 -0.00118
F2 0.00002 0.00000 0.00119
F3 0.00003 0.00000 -0.00130
F4 0.00003 0.00000 0.00123
F5 0.00003 0.00000 -0.00126
F6 0.00005 0.00000 0.00138
F7 0.00003 0.00000 -0.00122
F8 0.00003 0.00000 0.00120
F9 0.00002 0.00000 -0.00129
F10 0.00001 0.00000 0.00122
F11 0.00002 0.00000 -0.00129
F12 0.00002 0.00000 0.00133
F13 0.00016 0.00000 -0.00027
F14 -0.00033 0.00000 -0.00207
F15 0.00011 0.00000 -0.00147
F16 0.00002 0.00000 0.00187
F17 0.00005 0.00000 -0.00134
F18 0.00003 0.00000 0.00127
F19 -0.04067 0.00000 0.02491
F20 -0.03757 0.00000 -0.02239
F21 0.06100 0.00000 0.05365
F22 0.04173 0.00000 -0.03100
F23 0.00553 0.00000 -0.01217
F24 -0.06482 0.00000 -0.07575
F25 0.04170 0.00000 0.03101
F26 0.06107 0.00000 -0.05365
F27 -0.03762 0.00000 0.02243
F28 -0.04062 0.00000 -0.02487
F29 0.03811 0.00000 0.02601
F30 0.03814 0.00000 -0.02598
F31 0.00002 0.00000 -0.00184
F32 0.00011 0.00000 0.00155
F33 -0.00034 0.00000 0.00215
F34 0.00016 0.00000 0.00025
F35 -0.06494 0.00000 0.07580
F36 0.00554 0.00000 0.01220
Xe1 -0.00002 0.00000 -0.00002
Xe2 -0.00007 0.00000 -0.00003
Xe3 -0.00381 0.00000 0.00721
Xe4 -0.00002 0.00000 0.00002
Xe5 -0.00003 0.00000 -0.00001
Xe6 -0.00003 0.00000 0.00002
Xe7 -0.00007 0.00000 0.00003
Xe8 -0.00004 0.00000 0.00009
Xe9 -0.00007 0.00000 0.00004
Xe10 -0.00004 0.00000 -0.00008
Xe11 -0.00007 0.00000 0.00000
Xe12 -0.00380 0.00000 -0.00724
Hg1 -0.00410 0.00000 0.00574
Hg2 0.00451 0.00000 -0.02371
Hg3 -0.00410 0.00000 -0.00571
Hg4 0.00017 0.00000 0.00415
Hg5 0.00017 0.00000 -0.00412
Hg6 0.00452 0.00000 0.02371

strain xx -1%
b1 8×8×1 -0.37208790 208.58566738 208.21357948
b2 8×8×1 -1.00000000 117.00000000 116.00000000
b3 8×8×1 -0.98068214 259.98068196 258.99999982
stress -0.6380 -0.3406 -0.3274 0.0000 0.0000 0.0000
F1 0.00001 0.00000 0.00372
F2 0.00002 0.00000 -0.00369
F3 0.00003 0.00000 0.00358
F4 0.00003 0.00000 -0.00366
F5 0.00002 0.00000 0.00350
F6 0.00006 0.00000 -0.00342
F7 0.00003 0.00000 0.00370
F8 0.00003 0.00000 -0.00369
F9 0.00002 0.00000 0.00357
F10 0.00001 0.00000 -0.00364
F11 0.00002 0.00000 0.00358
F12 0.00002 0.00000 -0.00351
F13 0.00009 0.00000 0.00280
F14 0.00063 0.00000 0.00070
F15 0.00014 0.00000 0.00370
F16 0.00000 0.00000 -0.00392
F17 0.00005 0.00000 0.00350
F18 0.00002 0.00000 -0.00346
F19 0.04218 0.00000 -0.03046
F20 0.03997 0.00000 0.02827
F21 -0.06665 0.00000 -0.05985
F22 -0.04493 0.00000 0.03823
F23 -0.00903 0.00000 0.01620
F24 0.06998 0.00000 0.08022
F25 -0.04487 0.00000 -0.03822
F26 -0.06674 0.00000 0.05987
F27 0.04003 0.00000 -0.02829
F28 0.04213 0.00000 0.03044
F29 -0.04168 0.00000 -0.03212
F30 -0.04174 0.00000 0.03213
F31 0.00000 0.00000 0.00398
F32 0.00014 0.00000 -0.00359
F33 0.00063 0.00000 -0.00059
F34 0.00010 0.00000 -0.00280
F35 0.07010 0.00000 -0.08027
F36 -0.00903 0.00000 -0.01623
Xe1 -0.00002 0.00000 -0.00003
Xe2 -0.00007 0.00000 -0.00003
Xe3 0.00390 0.00000 -0.01054
Xe4 -0.00002 0.00000 0.00001
Xe5 -0.00003 0.00000 -0.00001
Xe6 -0.00003 0.00000 0.00001
Xe7 -0.00027 0.00000 0.00009
Xe8 -0.00006 0.00000 0.00017
Xe9 -0.00007 0.00000 0.00002
Xe10 -0.00006 0.00000 -0.00016
Xe11 -0.00027 0.00000 -0.00007
Xe12 0.00389 0.00000 0.01056
Hg1 0.00532 0.00000 -0.00857
Hg2 -0.00136 0.00000 0.02645
Hg3 0.00530 0.00000 0.00857
Hg4 0.00170 0.00000 -0.00461
Hg5 0.00168 0.00000 0.00461
Hg6 -0.00136 0.00000 -0.02643

strain yy +1%
b1 8×8×1 -0.37008931 208.58566745 208.21557814
b2 8×8×1 -1.00000000 117.00000000 116.00000000
b3 8×8×1 -0.98068197 259.98068197 259.00000000
stress 0.3211 0.4068 0.2664 0.0000 0.0000 0.0000
F1 0.00001 0.00000 -0.00137
F2 0.00002 0.00000 0.00142
F3 0.00003 0.00000 -0.00142
F4 0.00003 0.00000 0.00141
F5 0.00003 0.00000 -0.00147
F6 0.00005 0.00000 0.00154
F7 0.00003 0.00000 -0.00141
F8 0.00003 0.00000 0.00142
F9 0.00002 0.00000 -0.00142
F10 0.00001 0.00000 0.00137
F11 0.00002 0.00000 -0.00148
F12 0.00002 0.00000 0.00148
F13 0.00031 0.00000 -0.00159
F14 -0.00236 0.00000 0.00297
F15 0.00011 0.00000 -0.00157
F16 -0.00002 0.00000 0.00153
F17 0.00005 0.00000 -0.00154
F18 0.00003 0.00000 0.00147
F19 -0.03864 0.00000 0.01628
F20 -0.03725 0.00000 -0.01576
F21 0.03911 0.00000 0.01548
F22 0.03645 0.00000 -0.01001
F23 0.00763 0.00000 -0.00257
F24 -0.00683 0.00000 -0.03524
F25 0.03645 0.00000 0.01002
F26 0.03911 0.00000 -0.01546
F27 -0.03725 0.00000 0.01574
F28 -0.03863 0.00000 -0.01630
F29 0.03893 0.00000 0.01662
F30 0.03894 0.00000 -0.01660
F31 -0.00002 0.00000 -0.00153
F32 0.00011 0.00000 0.00157
F33 -0.00235 0.00000 -0.00297
F34 0.00031 0.00000 0.00159
F35 -0.00685 0.00000 0.03523
F36 0.00763 0.00000 0.00257
Xe1 -0.00002 0.00000 -0.00002
Xe2 -0.00007 0.00000 -0.00004
Xe3 0.00168 0.00000 -0.01618
Xe4 -0.00002 0.00000 0.00002
Xe5 -0.00003 0.00000 -0.00002
Xe6 -0.00003 0.00000 0.00002
Xe7 -0.00012 0.00000 0.00107
Xe8 -0.00004 0.00000 -0.00001
Xe9 -0.00007 0.00000 0.00004
Xe10 -0.00004 0.00000 0.00001
Xe11 -0.00012 0.00000 -0.00107
Xe12 0.00167 0.00000 0.01618
Hg1 0.00024 0.00000 -0.00677
Hg2 -0.03822 0.00000 -0.00712
Hg3 0.00024 0.00000 0.00677
Hg4 -0.00106 0.00000 -0.00399
Hg5 -0.00106 0.00000 0.00399
Hg6 -0.03823 0.00000 0.00710

strain yy -1%
b1 8×8×1 -0.37106261 208.58566745 208.21460483
b2 8×8×1 -1.00000000 117.00000000 116.00000000
b3 8×8×1 -0.98068197 259.98068197 259.00000000
stress -0.3480 -0.4438 -0.2721 0.0000 0.0000 0.0000
F1 0.00001 0.00000 0.00399
F2 0.00003 0.00000 -0.00395
F3 0.00003 0.00000 0.00394
F4 0.00003 0.00000 -0.00400
F5 0.00002 0.00000 0.00381
F6 0.00006 0.00000 -0.00379
F7 0.00003 0.00000 0.00400
F8 0.00003 0.00000 -0.00394
F9 0.00002 0.00000 0.00395
F10 0.00001 0.00000 -0.00399
F11 0.00002 0.00000 0.00385
F12 0.00002 0.00000 -0.00385
F13 -0.00008 0.00000 0.00424
F14 0.00283 0.00000 -0.00447
F15 0.00014 0.00000 0.00387
F16 0.00005 0.00000 -0.00377
F17 0.00005 0.00000 0.00379
F18 0.00002 0.00000 -0.00381
F19 0.03820 0.00000 -0.01375
F20 0.03770 0.00000 0.01353
F21 -0.04194 0.00000 -0.01168
F22 -0.03735 0.00000 0.00805
F23 -0.01249 0.00000 0.00806
F24 0.01087 0.00000 0.03698
F25 -0.03735 0.00000 -0.00807
F26 -0.04194 0.00000 0.01166
F27 0.03771 0.00000 -0.01351
F28 0.03819 0.00000 0.01377
F29 -0.04072 0.00000 -0.01439
F30 -0.04073 0.00000 0.01437
F31 0.00004 0.00000 0.00377
F32 0.00014 0.00000 -0.00387
F33 0.00283 0.00000 0.00447
F34 -0.00008 0.00000 -0.00424
F35 0.01089 0.00000 -0.03698
F36 -0.01248 0.00000 -0.00806
Xe1 -0.00002 0.00000 0.00000
Xe2 -0.00007 0.00000 0.00000
Xe3 -0.00159 0.00000 0.01342
Xe4 -0.00002 0.00000 0.00000
Xe5 -0.00003 0.00000 -0.00003
Xe6 -0.00003 0.00000 0.00003
Xe7 -0.00024 0.00000 -0.00097
Xe8 -0.00006 0.00000 0.00025
Xe9 -0.00007 0.00000 0.00000
Xe10 -0.00006 0.00000 -0.00025
Xe11 -0.00024 0.00000 0.00097
Xe12 -0.00159 0.00000 -0.01342
Hg1 0.00079 0.00000 0.00527
Hg2 0.04075 0.00000 0.00674
Hg3 0.00079 0.00000 -0.00527
Hg4 0.00305 0.00000 0.00435
Hg5 0.00305 0.00000 -0.00435
Hg6 0.04075 0.00000 -0.00672

strain zz +1%
b1 8×8×1 -0.37089643 208.58566745 208.21477102
b2 8×8×1 -1.00000000 117.00000000 116.00000000
b3 8×8×1 -0.98068242 259.98068196 258.99999954
stress 0.3068 0.2600 3.1700 0.0000 -0.0007 0.0000
F1 -0.00007 0.00000 0.30865
F2 0.00010 0.00000 -0.30860
F3 -0.00004 0.00000 0.30847
F4 0.00011 0.00000 -0.30856
F5 -0.00002 0.00000 0.30862
F6 0.00012 0.00000 -0.30841
F7 -0.00006 0.00000 0.30859
F8 0.00012 0.00000 -0.30858
F9 -0.00006 0.00000 0.30848
F10 0.00009 0.00000 -0.30857
F11 -0.00006 0.00000 0.30849
F12 0.00010 0.00000 -0.30843
F13 -0.00154 0.00000 0.31177
F14 0.00581 0.00000 -0.31256
F15 -0.00006 0.00000 0.30814
F16 0.00076 0.00000 -0.30724
F17 -0.00004 0.00000 0.30848
F18 0.00014 0.00000 -0.30859
F19 -0.02363 0.00000 0.02658
F20 -0.02236 0.00000 -0.02685
F21 0.02596 0.00000 0.02286
F22 0.02453 0.00000 -0.03306
F23 0.01494 0.00000 0.26559
F24 -0.10279 0.00000 -0.12802
F25 0.02454 0.00000 0.03310
F26 0.02592 0.00000 -0.02279
F27 -0.02234 0.00000 0.02681
F28 -0.02364 0.00000 -0.02661
F29 0.01968 0.00000 0.02465
F30 0.01966 0.00000 -0.02461
F31 0.00060 0.00000 0.30730
F32 0.00010 0.00000 -0.30803
F33 0.00564 0.00000 0.31267
F34 -0.00138 0.00000 -0.31178
F35 -0.10280 0.00000 0.12789
F36 0.01507 0.00000 -0.26560
Xe1 -0.00002 0.00000 -0.00004
Xe2 -0.00007 0.00000 0.00005
Xe3 0.00357 0.00000 0.02436
Xe4 -0.00002 0.00000 0.00000
Xe5 -0.00003 0.00000 -0.00001
Xe6 -0.00003 0.00000 0.00002
Xe7 0.00002 0.00000 -0.00274
Xe8 -0.00005 0.00000 0.00058
Xe9 -0.00007 0.00000 -0.00007
Xe10 -0.00005 0.00000 -0.00060
Xe11 0.00001 0.00000 0.00274
Xe12 0.00358 0.00000 -0.02434
Hg1 0.00265 0.00000 -0.00553
Hg2 0.04978 0.00000 0.07285
Hg3 0.00264 0.00000 0.00553
Hg4 0.00258 0.00000 -0.00276
Hg5 0.00258 0.00000 0.00275
Hg6 0.04982 0.00000 -0.07282

strain zz -1%
b1 8×8×1 -0.37020724 208.58566745 208.21546020
b2 8×8×1 1.00000000 117.00000000 118.00000000
b3 8×8×1 -0.98068214 259.98068196 258.99999982
stress -0.3372 -0.2787 -3.4622 0.0000 0.0007 0.0000
F1 0.00010 0.00000 -0.34131
F2 -0.00007 0.00000 0.34132
F3 0.00011 0.00000 -0.34140
F4 -0.00006 0.00000 0.34136
F5 0.00007 0.00000 -0.34162
F6 -0.00003 0.00000 0.34159
F7 0.00013 0.00000 -0.34133
F8 -0.00007 0.00000 0.34131
F9 0.00012 0.00000 -0.34141
F10 -0.00009 0.00000 0.34137
F11 0.00011 0.00000 -0.34141
F12 -0.00007 0.00000 0.34147
F13 0.00195 0.00000 -0.34479
F14 -0.00613 0.00000 0.34688
F15 0.00033 0.00000 -0.34109
F16 -0.00083 0.00000 0.34029
F17 0.00016 0.00000 -0.34153
F18 -0.00011 0.00000 0.34164
F19 0.02325 0.00000 -0.02710
F20 0.02291 0.00000 0.02789
F21 -0.02878 0.00000 -0.02058
F22 -0.02528 0.00000 0.03470
F23 -0.01855 0.00000 -0.29525
F24 0.11538 0.00000 0.13593
F25 -0.02530 0.00000 -0.03474
F26 -0.02873 0.00000 0.02051
F27 0.02289 0.00000 -0.02785
F28 0.02327 0.00000 0.02715
F29 -0.02105 0.00000 -0.02484
F30 -0.02102 0.00000 0.02480
F31 -0.00065 0.00000 -0.34025
F32 0.00015 0.00000 0.34118
F33 -0.00594 0.00000 -0.34680
F34 0.00176 0.00000 0.34478
F35 0.11538 0.00000 -0.13578
F36 -0.01870 0.00000 0.29526
Xe1 -0.00002 0.00000 -0.00003
Xe2 -0.00007 0.00000 -0.00011
Xe3 -0.00419 0.00000 -0.02985
Xe4 -0.00002 0.00000 -0.00001
Xe5 -0.00003 0.00000 -0.00002
Xe6 -0.00003 0.00000 0.00001
Xe7 -0.00037 0.00000 0.00321
Xe8 -0.00005 0.00000 -0.00042
Xe9 -0.00007 0.00000 0.00010
Xe10 -0.00005 0.00000 0.00042
Xe11 -0.00037 0.00000 -0.00319
Xe12 -0.00420 0.00000 0.02984
Hg1 -0.00209 0.00000 0.00371
Hg2 -0.05542 0.00000 -0.08000
Hg3 -0.00209 0.00000 -0.00371
Hg4 -0.00105 0.00000 0.00297
Hg5 -0.00105 0.00000 -0.00298
Hg6 -0.05545 0.00000 0.07993

strain yz +2%
b1 8×8×1 -0.37055950 208.58566745 208.21510795
b2 8×8×1 -0.99999917 117.00000000 116.00000083
b3 8×8×1 -0.98068209 259.98068196 258.99999987
stress -0.0213 -0.0146 0.0010 0.3289 0.0000 0.0000
F1 0.00001 0.00382 0.00345
F2 0.00002 -0.00382 -0.00344
F3 0.00003 0.00382 0.00337
F4 0.00003 -0.00381 -0.00339
F5 0.00002 0.00385 0.00335
F6 0.00005 -0.00383 -0.00326
F7 0.00003 0.00382 0.00342
F8 0.00003 -0.00382 -0.00343
F9 0.00002 0.00383 0.00338
F10 0.00001 -0.00381 -0.00340
F11 0.00002 0.00382 0.00337
F12 0.00002 -0.00382 -0.00333
F13 0.00020 0.00440 0.00350
F14 0.00029 -0.00552 -0.00296
F15 0.00013 0.00376 0.00332
F16 0.00001 -0.00359 -0.00320
F17 0.00005 0.00382 0.00330
F18 0.00002 -0.00385 -0.00333
F19 0.00157 -0.02482 -0.00004
F20 0.00209 0.02792 0.00016
F21 -0.00256 -0.02470 0.00115
F22 -0.00219 0.04313 -0.00039
F23 -0.00290 -0.02140 0.00380
F24 0.00247 -0.00729 0.00024
F25 -0.00219 -0.04313 0.00038
F26 -0.00255 0.02470 -0.00116
F27 0.00209 -0.02791 -0.00016
F28 0.00157 0.02482 0.00004
F29 -0.00287 -0.02131 -0.00024
F30 -0.00287 0.02131 0.00024
F31 0.00001 0.00360 0.00323
F32 0.00013 -0.00376 -0.00325
F33 0.00029 0.00552 0.00302
F34 0.00021 -0.00440 -0.00350
F35 0.00247 0.00731 -0.00024
F36 -0.00290 0.02140 -0.00380
Xe1 -0.00002 0.00000 -0.00003
Xe2 -0.00007 -0.00003 -0.00003
Xe3 0.00018 0.00328 -0.00078
Xe4 -0.00002 -0.00001 0.00002
Xe5 -0.00003 0.00000 -0.00001
Xe6 -0.00003 0.00000 0.00001
Xe7 -0.00020 0.00100 0.00004
Xe8 -0.00005 -0.00019 0.00012
Xe9 -0.00007 0.00003 0.00002
Xe10 -0.00005 0.00019 -0.00013
Xe11 -0.00020 -0.00099 -0.00003
Xe12 0.00018 -0.00328 0.00078
Hg1 0.00051 -0.00394 -0.00088
Hg2 0.00213 -0.00200 0.00106
Hg3 0.00051 0.00394 0.00088
Hg4 0.00111 -0.00466 0.00005
Hg5 0.00111 0.00466 -0.00005
Hg6 0.00213 0.00198 -0.00106

strain yz -2%
b1 8×8×1 -0.37055928 208.58566745 208.21510817
b2 8×8×1 0.99999910 117.00000000 117.99999910
b3 8×8×1 -0.98068184 259.98068196 259.00000012
stress -0.0213 -0.0146 0.0010 -0.3289 0.0000 0.0000
F1 0.00001 -0.00382 0.00345
F2 0.00002 0.00382 -0.00344
F3 0.00003 -0.00382 0.00336
F4 0.00003 0.00381 -0.00340
F5 0.00002 -0.00385 0.00335
F6 0.00005 0.00383 -0.00326
F7 0.00003 -0.00382 0.00342
F8 0.00003 0.00382 -0.00343
F9 0.00002 -0.00383 0.00337
F10 0.00001 0.00381 -0.00341
F11 0.00002 -0.00382 0.00336
F12 0.00002 0.00382 -0.00333
F13 0.00020 -0.00440 0.00348
F14 0.00029 0.00552 -0.00297
F15 0.00013 -0.00376 0.00332
F16 0.00001 0.00359 -0.00321
F17 0.00005 -0.00382 0.00331
F18 0.00002 0.00385 -0.00333
F19 0.00157 0.02482 -0.00003
F20 0.00209 -0.02792 0.00017
F21 -0.00255 0.02470 0.00116
F22 -0.00219 -0.04313 -0.00038
F23 -0.00290 0.02140 0.00379
F24 0.00247 0.00729 0.00024
F25 -0.00219 0.04313 0.00038
F26 -0.00255 -0.02470 -0.00116
F27 0.00209 0.02791 -0.00016
F28 0.00157 -0.02482 0.00004
F29 -0.00287 0.02131 -0.00024
F30 -0.00287 -0.02131 0.00024
F31 0.00001 -0.00360 0.00325
F32 0.00013 0.00376 -0.00325
F33 0.00029 -0.00552 0.00304
F34 0.00021 0.00440 -0.00349
F35 0.00247 -0.00731 -0.00024
F36 -0.00290 -0.02140 -0.00380
Xe1 -0.00002 0.00000 -0.00001
Xe2 -0.00007 0.00003 -0.00001
Xe3 0.00018 -0.00328 -0.00077
Xe4 -0.00002 0.00001 0.00001
Xe5 -0.00003 0.00000 -0.00001
Xe6 -0.00003 0.00000 0.00001
Xe7 -0.00020 -0.00100 0.00008
Xe8 -0.00005 0.00019 0.00014
Xe9 -0.00007 -0.00003 0.00002
Xe10 -0.00005 -0.00019 -0.00011
Xe11 -0.00020 0.00099 -0.00005
Xe12 0.00018 0.00328 0.00077
Hg1 0.00051 0.00394 -0.00086
Hg2 0.00213 0.00200 0.00108
Hg3 0.00051 -0.00394 0.00088
Hg4 0.00111 0.00466 0.00006
Hg5 0.00110 -0.00466 -0.00004
Hg6 0.00213 -0.00198 -0.00106

strain xz +2%
b1 8×8×1 -0.37050794 208.58566738 208.21515943
b2 8×8×1 1.00000000 117.00000000 118.00000000
b3 8×8×1 -0.98080152 259.98068196 258.99988044
stress -0.0199 -0.0161 -0.0098 0.0000 0.4150 0.0000
F1 0.00095 0.00000 0.00401
F2 -0.00092 0.00000 -0.00249
F3 0.00097 0.00000 0.00392
F4 -0.00090 0.00000 -0.00245
F5 0.00099 0.00000 0.00390
F6 -0.00089 0.00000 -0.00230
F7 0.00097 0.00000 0.00396
F8 -0.00090 0.00000 -0.00245
F9 0.00097 0.00000 0.00392
F10 -0.00092 0.00000 -0.00243
F11 0.00096 0.00000 0.00391
F12 -0.00092 0.00000 -0.00235
F13 0.00179 0.00000 0.00314
F14 -0.00294 0.00000 0.00108
F15 0.00102 0.00000 0.00356
F16 -0.00069 0.00000 -0.00038
F17 0.00099 0.00000 0.00383
F18 -0.00094 0.00000 -0.00235
F19 0.07185 0.00000 -0.06132
F20 -0.05434 0.00000 -0.05566
F21 0.08969 0.00000 0.10250
F22 -0.06782 0.00000 0.06559
F23 0.01355 0.00000 -0.03406
F24 -0.12443 0.00000 -0.14357
F25 0.05280 0.00000 0.05649
F26 -0.10819 0.00000 0.11407
F27 0.06841 0.00000 -0.06301
F28 -0.05819 0.00000 -0.05391
F29 0.05238 0.00000 0.05213
F30 -0.06714 0.00000 0.05927
F31 0.00077 0.00000 0.00568
F32 -0.00077 0.00000 -0.00257
F33 0.00332 0.00000 0.00652
F34 -0.00143 0.00000 -0.00338
F35 0.14750 0.00000 -0.16548
F36 -0.01798 0.00000 -0.04060
Xe1 -0.00002 0.00000 -0.00154
Xe2 -0.00010 0.00000 -0.00155
Xe3 0.01166 0.00000 0.02761
Xe4 -0.00002 0.00000 -0.00151
Xe5 -0.00003 0.00000 -0.00153
Xe6 -0.00003 0.00000 -0.00149
Xe7 0.00067 0.00000 -0.00177
Xe8 -0.00023 0.00000 -0.00128
Xe9 -0.00004 0.00000 -0.00151
Xe10 0.00012 0.00000 -0.00152
Xe11 -0.00110 0.00000 -0.00191
Xe12 -0.01008 0.00000 0.03023
Hg1 0.00278 0.00000 0.00141
Hg2 0.01934 0.00000 0.04255
Hg3 -0.00168 0.00000 0.00361
Hg4 0.00075 0.00000 0.00205
Hg5 0.00056 0.00000 0.00178
Hg6 -0.02212 0.00000 0.04977

strain xz -2%
b1 8×8×1 -0.37050963 208.58566746 208.21515783
b2 8×8×1 1.00000000 117.00000000 118.00000000
b3 8×8×1 -0.98056292 259.98068196 259.00011904
stress -0.0197 -0.0162 -0.0071 0.0000 -0.4150 0.0000
F1 -0.00093 0.00000 0.00283
F2 0.00097 0.00000 -0.00433
F3 -0.00091 0.00000 0.00272
F4 0.00097 0.00000 -0.00428
F5 -0.00094 0.00000 0.00271
F6 0.00101 0.00000 -0.00414
F7 -0.00091 0.00000 0.00281
F8 0.00097 0.00000 -0.00435
F9 -0.00092 0.00000 0.00275
F10 0.00095 0.00000 -0.00431
F11 -0.00092 0.00000 0.00274
F12 0.00097 0.00000 -0.00422
F13 -0.00143 0.00000 0.00372
F14 0.00334 0.00000 -0.00678
F15 -0.00077 0.00000 0.00301
F16 0.00078 0.00000 -0.00598
F17 -0.00089 0.00000 0.00269
F18 0.00100 0.00000 -0.00424
F19 -0.05820 0.00000 0.05389
F20 0.06840 0.00000 0.06305
F21 -0.10817 0.00000 -0.11417
F22 0.05281 0.00000 -0.05646
F23 -0.01800 0.00000 0.04092
F24 0.14737 0.00000 0.16550
F25 -0.06780 0.00000 -0.06563
F26 0.08971 0.00000 -0.10242
F27 -0.05435 0.00000 0.05564
F28 0.07183 0.00000 0.06136
F29 -0.06713 0.00000 -0.05931
F30 0.05238 0.00000 -0.05209
F31 -0.00070 0.00000 0.00076
F32 0.00103 0.00000 -0.00385
F33 -0.00293 0.00000 -0.00065
F34 0.00179 0.00000 -0.00347
F35 -0.12454 0.00000 0.14356
F36 0.01355 0.00000 0.03376
Xe1 -0.00002 0.00000 0.00150
Xe2 -0.00005 0.00000 0.00152
Xe3 -0.01006 0.00000 -0.03023
Xe4 -0.00002 0.00000 0.00152
Xe5 -0.00003 0.00000 0.00151
Xe6 -0.00003 0.00000 0.00154
Xe7 -0.00111 0.00000 0.00192
Xe8 0.00012 0.00000 0.00153
Xe9 -0.00010 0.00000 0.00154
Xe10 -0.00023 0.00000 0.00126
Xe11 0.00067 0.00000 0.00177
Xe12 0.01168 0.00000 -0.02762
Hg1 -0.00167 0.00000 -0.00364
Hg2 -0.02203 0.00000 -0.04967
Hg3 0.00277 0.00000 -0.00142
Hg4 0.00057 0.00000 -0.00180
Hg5 0.00075 0.00000 -0.00202
Hg6 0.01941 0.00000 -0.04264

strain xy +2%
b1 8×8×1 -0.37063551 208.58566745 208.21503194
b2 8×8×1 -0.99687017 117.00000000 116.00312983
b3 8×8×1 -0.98068254 259.98068196 258.99999942
stress -0.0117 -0.0139 0.0020 0.0000 0.0000 0.3339
F1 0.00001 0.00000 0.00168
F2 0.00002 0.00000 -0.00163
F3 0.00003 0.00000 0.00153
F4 0.00003 0.00000 -0.00160
F5 0.00002 0.00000 0.00151
F6 0.00005 0.00000 -0.00139
F7 0.00003 0.00000 0.00162
F8 0.00003 0.00000 -0.00164
F9 0.00002 0.00000 0.00153
F10 0.00001 0.00000 -0.00160
F11 0.00002 0.00000 0.00154
F12 0.00002 0.00000 -0.00147
F13 0.00009 0.00058 0.00164
F14 0.00023 -0.00404 -0.00100
F15 0.00012 -0.00003 0.00152
F16 0.00002 -0.00006 -0.00143
F17 0.00005 -0.00001 0.00146
F18 0.00002 0.00001 -0.00148
F19 -0.00137 -0.00080 0.00063
F20 -0.00091 0.00115 -0.00044
F21 -0.00043 0.00678 0.00153
F22 0.00087 -0.00731 -0.00042
F23 -0.00176 0.01141 0.00204
F24 0.00119 0.02737 -0.00007
F25 0.00087 -0.00728 0.00042
F26 -0.00042 0.00676 -0.00153
F27 -0.00090 0.00117 0.00044
F28 -0.00137 -0.00082 -0.00064
F29 0.00040 0.00188 0.00071
F30 0.00040 0.00187 -0.00072
F31 0.00002 -0.00006 0.00148
F32 0.00013 -0.00002 -0.00140
F33 0.00023 -0.00405 0.00110
F34 0.00009 0.00058 -0.00164
F35 0.00119 0.02736 0.00007
F36 -0.00176 0.01140 -0.00204
Xe1 -0.00002 0.00000 -0.00006
Xe2 -0.00007 0.00000 -0.00004
Xe3 0.00030 0.00024 -0.00192
Xe4 -0.00002 0.00000 -0.00001
Xe5 -0.00003 0.00000 -0.00003
Xe6 -0.00003 0.00000 0.00001
Xe7 -0.00018 0.00019 0.00000
Xe8 -0.00005 0.00001 0.00012
Xe9 -0.00007 0.00000 0.00002
Xe10 -0.00005 0.00001 -0.00013
Xe11 -0.00018 0.00019 0.00002
Xe12 0.00030 0.00024 0.00194
Hg1 0.00038 0.00011 -0.00102
Hg2 0.00017 -0.03552 -0.00189
Hg3 0.00037 0.00011 0.00102
Hg4 0.00084 -0.00196 0.00008
Hg5 0.00083 -0.00196 -0.00007
Hg6 0.00017 -0.03552 0.00187

strain xy -2%
b1 8×8×1 -0.37063582 208.58566745 208.21503163
b2 8×8×1 0.99687017 117.00000000 117.99687017
b3 8×8×1 -0.98068203 259.98068196 258.99999993
stress -0.0117 -0.0138 0.0020 0.0000 0.0000 -0.3339
F1 0.00001 0.00000 0.00167
F2 0.00002 0.00000 -0.00163
F3 0.00003 0.00000 0.00153
F4 0.00003 0.00000 -0.00159
F5 0.00002 0.00000 0.00150
F6 0.00005 0.00000 -0.00140
F7 0.00003 0.00000 0.00163
F8 0.00003 0.00000 -0.00164
F9 0.00002 0.00000 0.00153
F10 0.00001 0.00000 -0.00160
F11 0.00002 0.00000 0.00153
F12 0.00002 0.00000 -0.00147
F13 0.00009 -0.00058 0.00164
F14 0.00023 0.00404 -0.00099
F15 0.00012 0.00003 0.00152
F16 0.00002 0.00006 -0.00143
F17 0.00005 0.00001 0.00147
F18 0.00002 -0.00001 -0.00147
F19 -0.00137 0.00080 0.00063
F20 -0.00090 -0.00115 -0.00044
F21 -0.00043 -0.00678 0.00153
F22 0.00087 0.00731 -0.00042
F23 -0.00176 -0.01141 0.00205
F24 0.00119 -0.02737 -0.00007
F25 0.00086 0.00728 0.00042
F26 -0.00043 -0.00676 -0.00153
F27 -0.00090 -0.00117 0.00043
F28 -0.00137 0.00082 -0.00064
F29 0.00040 -0.00188 0.00071
F30 0.00040 -0.00187 -0.00072
F31 0.00002 0.00006 0.00147
F32 0.00013 0.00002 -0.00141
F33 0.00023 0.00405 0.00110
F34 0.00009 -0.00058 -0.00164
F35 0.00119 -0.02736 0.00007
F36 -0.00176 -0.01140 -0.00205
Xe1 -0.00002 0.00000 -0.00004
Xe2 -0.00007 0.00000 -0.00003
Xe3 0.00031 -0.00024 -0.00194
Xe4 -0.00002 0.00000 -0.00001
Xe5 -0.00003 0.00000 -0.00003
Xe6 -0.00003 0.00000 0.00001
Xe7 -0.00018 -0.00019 0.00001
Xe8 -0.00005 -0.00001 0.00013
Xe9 -0.00007 0.00000 0.00002
Xe10 -0.00005 -0.00001 -0.00012
Xe11 -0.00018 -0.00019 0.00003
Xe12 0.00030 -0.00024 0.00196
Hg1 0.00037 -0.00011 -0.00104
Hg2 0.00018 0.03552 -0.00187
Hg3 0.00038 -0.00011 0.00101
Hg4 0.00083 0.00196 0.00006
Hg5 0.00084 0.00196 -0.00009
Hg6 0.00017 0.03552 0.00186
```

A change of one cycle is a polarisation of one electron's charge times that vector over the volume. For the strain xy the phases change by 0.00000, 0.00626, 0.00000 over 4%. Multiplying by the unstrained vectors, dividing by 973.85 Å³ and by the strain, and taking 1 e/Å² as 16.022 C/m² gives 0.000, 0.011, 0.000 C/m² along x, y and z. Here and below a 3×6 matrix has the polarisation along x, y and z as rows and the strains xx, yy, zz, yz, xz and xy as columns. With the atoms held, and averaged over the symmetry, the piezoelectric tensor e in C/m² is:

```
 0.010   0.003  -0.002   0.000   0.000   0.000
 0.000   0.000   0.000   0.000   0.000   0.011
 0.000   0.000   0.000   0.000  -0.006   0.000
```

Real atoms don't stay put. The strain's forces on them, Λ, shift them by Φ⁻¹Λ, where Φ is the force constants, and the Born charges turn those shifts into a polarisation. The shifts, in Å for a strain of 1, are the following for one atom of each site, along x, y and z:

| Site | xx | yy | zz | yz | xz | xy |
| --- | --- | --- | --- | --- | --- | --- |
| F1 | -0.52 0.00 0.32 | -0.01 0.00 0.02 | 0.14 0.00 2.17 | 0.00 0.25 0.00 | 0.33 0.00 0.10 | 0.00 0.07 0.00 |
| F2 | -0.52 0.00 0.13 | -0.01 0.00 0.03 | 0.14 0.00 -1.87 | 0.00 0.01 0.00 | 0.29 0.00 0.10 | 0.00 0.07 0.00 |
| F3 | -0.52 0.00 0.56 | -0.01 0.00 0.05 | 0.15 0.00 2.31 | 0.00 0.38 0.00 | 0.63 0.00 0.10 | 0.00 0.07 0.00 |
| F4 | -0.52 0.00 0.36 | -0.01 0.00 0.06 | 0.15 0.00 -1.73 | 0.00 0.14 0.00 | 0.60 0.00 0.10 | 0.00 0.07 0.00 |
| F5 | -0.51 0.00 0.80 | -0.02 0.00 0.07 | 0.15 0.00 2.45 | 0.00 0.51 0.00 | 0.94 0.00 0.10 | 0.00 0.07 0.00 |
| F6 | -0.51 0.00 0.60 | -0.02 0.00 0.08 | 0.15 0.00 -1.58 | 0.00 0.26 0.00 | 0.90 0.00 0.10 | 0.00 0.07 0.00 |
| F11 | -0.52 0.00 0.09 | -0.01 0.00 0.00 | 0.14 0.00 2.02 | 0.00 0.12 0.00 | 0.02 0.00 0.10 | 0.00 0.07 0.00 |
| F13 | -0.50 0.00 -1.06 | 0.10 0.00 -0.16 | 0.07 0.00 1.26 | 0.00 -0.56 0.00 | -1.59 0.00 0.09 | 0.00 0.10 0.00 |
| F14 | -0.69 0.00 -1.31 | -0.43 0.00 -0.01 | -0.44 0.00 -2.79 | 0.00 -0.78 0.00 | -1.58 0.00 0.14 | 0.00 -0.03 0.00 |
| F15 | -0.52 0.00 -0.84 | -0.02 0.00 -0.10 | 0.13 0.00 1.45 | 0.00 -0.39 0.00 | -1.21 0.00 0.10 | 0.00 0.07 0.00 |
| F16 | -0.52 0.00 -1.02 | -0.04 0.00 -0.12 | 0.16 0.00 -2.63 | 0.00 -0.61 0.00 | -1.22 0.00 0.10 | 0.00 0.06 0.00 |
| F19 | -2.64 0.00 -0.22 | -4.27 0.00 0.41 | -2.16 0.00 -0.70 | 0.00 -0.36 0.00 | -0.62 0.00 -0.24 | 0.00 -0.40 0.00 |
| F20 | -2.63 0.00 -0.58 | -4.32 0.00 -0.53 | -2.12 0.00 -1.49 | 0.00 0.32 0.00 | -1.30 0.00 -0.25 | 0.00 -0.37 0.00 |
| F21 | 3.30 0.00 -0.78 | 1.74 0.00 -1.16 | 0.31 0.00 -2.00 | 0.00 -0.48 0.00 | -1.71 0.00 -0.02 | 0.00 -0.42 0.00 |
| F22 | 3.17 0.00 -0.97 | 1.76 0.00 0.67 | 0.07 0.00 -2.18 | 0.00 0.21 0.00 | -2.26 0.00 -0.15 | 0.00 -0.37 0.00 |
| F23 | 0.43 0.00 -1.31 | 2.55 0.00 0.24 | 3.57 0.00 1.40 | 0.00 -1.23 0.00 | -2.58 0.00 0.08 | 0.00 0.50 0.00 |
| F24 | 0.31 0.00 -1.52 | 2.56 0.00 -2.86 | 0.64 0.00 -5.12 | 0.00 -1.23 0.00 | -3.58 0.00 -0.52 | 0.00 1.28 0.00 |
| F29 | 3.88 0.00 0.09 | 2.71 0.00 -0.63 | 0.02 0.00 0.04 | 0.00 -0.34 0.00 | 0.33 0.00 -0.12 | 0.00 -0.30 0.00 |
| Xe1 | -0.52 0.00 0.34 | -0.01 0.00 0.04 | 0.14 0.00 0.22 | 0.00 0.19 0.00 | 0.46 0.00 0.10 | 0.00 0.07 0.00 |
| Xe2 | -0.52 0.00 0.58 | -0.02 0.00 0.07 | 0.15 0.00 0.37 | 0.00 0.32 0.00 | 0.77 0.00 0.10 | 0.00 0.07 0.00 |
| Xe3 | -0.22 0.00 -1.33 | 0.88 0.00 -0.08 | 1.46 0.00 -0.87 | 0.00 -0.93 0.00 | -1.90 0.00 0.11 | 0.00 0.21 0.00 |
| Xe5 | -0.52 0.00 -0.12 | -0.01 0.00 -0.01 | 0.14 0.00 -0.07 | 0.00 -0.06 0.00 | -0.15 0.00 0.10 | 0.00 0.07 0.00 |
| Xe7 | -0.50 0.00 -1.04 | 0.04 0.00 -0.12 | 0.15 0.00 -0.67 | 0.00 -0.58 0.00 | -1.40 0.00 0.10 | 0.00 0.08 0.00 |
| Xe8 | -0.52 0.00 -0.82 | -0.01 0.00 -0.09 | 0.14 0.00 -0.50 | 0.00 -0.45 0.00 | -1.08 0.00 0.10 | 0.00 0.07 0.00 |
| Hg1 | 0.45 0.00 -0.53 | -1.58 0.00 -0.15 | -1.16 0.00 -1.64 | 0.00 -0.15 0.00 | -1.45 0.00 -0.16 | 0.00 -0.39 0.00 |
| Hg2 | 1.67 0.00 -1.28 | -0.32 0.00 -0.32 | -1.11 0.00 -2.17 | 0.00 -0.67 0.00 | -2.68 0.00 -0.19 | 0.00 -0.39 0.00 |
| Hg4 | 0.71 0.00 0.28 | -1.20 0.00 -0.02 | -1.14 0.00 0.54 | 0.00 -0.03 0.00 | 0.49 0.00 -0.17 | 0.00 -0.39 0.00 |

They add this to e, in C/m²:

```
-0.022  -0.213  -0.091   0.000   0.000   0.000
 0.000   0.000   0.000   0.000   0.000  -0.052
 0.000   0.000   0.000   0.000   0.019   0.000
```

So the whole tensor is:

```
-0.012  -0.210  -0.093   0.000   0.000   0.000
 0.000   0.000   0.000   0.000   0.000  -0.041
 0.000   0.000   0.000   0.000   0.014   0.000
```

Its largest entry has a size of 0.21 ± 0.01 C/m². Worked out again, it changes by 0.002 with every frequency raised by 0.50%, as the tests moved the first frozen mode, with its noise added in quadrature.

The same shifts lower the elastic constants by ΛᵀΦ⁻¹Λ/V, from a mean of 145.0 GPa for C₁₁, C₂₂ and C₃₃ with the atoms held to 37.9. At zero field, in GPa, they are:

```
32.6  12.6  14.8   0.0   0.0   0.0
12.6  20.2  13.4   0.0   0.0   0.0
14.8  13.4  60.9   0.0   0.0   0.0
 0.0   0.0   0.0  15.0   0.0   0.0
 0.0   0.0   0.0   0.0  12.9   0.0
 0.0   0.0   0.0   0.0   0.0  15.8
```

The response to a stress is d = e C⁻¹, in pC/N:

```
  4.73  -13.54    0.30    0.00    0.00    0.00
  0.00    0.00    0.00    0.00    0.00   -2.61
  0.00    0.00    0.00    0.00    1.04    0.00
```

Over all directions, the largest longitudinal coefficient, the charge on two faces for a force across them, is 5.5 ± 0.2 pC/N, along (-0.51, -0.86, -0.01). Worked out again, it changes by 0.11 with every frequency raised by 0.50%, as the tests moved the first frozen mode, with its noise added in quadrature. The strained cells' mesh, cutoff and step weren't tested, and aren't in these error bars. In Kelvin's form, which doubles the shear constants, the lowest eigenvalue of the elastic constants is 12.0 GPa.

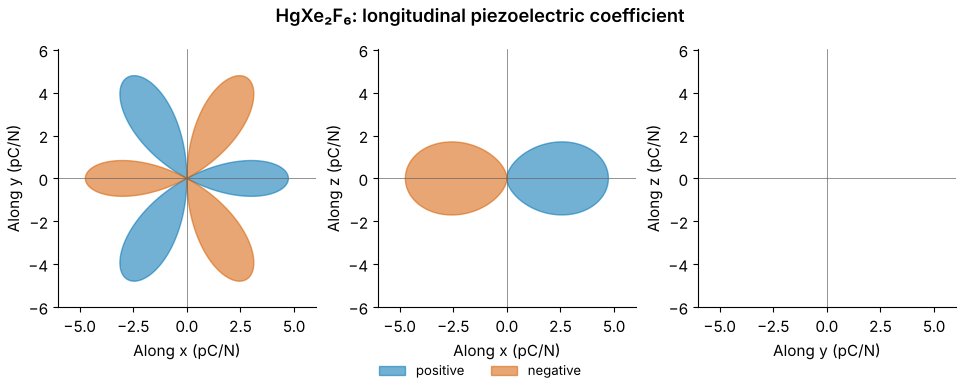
The longitudinal piezoelectric coefficient of polymorph S1 of HgXe2F6 in the three Cartesian planes. The distance from the centre is its size along that direction, and the colour its sign. A plane that looks empty has almost none.

## Polarisation

The point group mm2 is polar. A polarisation has a meaning only against a non-polar reference, and the nearest centrosymmetric arrangement that was found in this cell needs an atom to move by 1.50 Å, so none is given.

## Second harmonics

Third-order perturbation theory in r²SCAN gives the electrons' static second-order susceptibility, half of which is the second-harmonic tensor. In pm/V, with the harmonic's polarisation as rows and the pump's pairs xx, yy, zz, yz, xz and xy as columns, it returned the susceptibility:

```
-1.5180  -0.1283  -0.1262   0.0000  -0.0003   0.0000
 0.0000   0.0000   0.0000   0.0000   0.0000  -0.1283
-0.0003   0.0000  -0.0001   0.0000  -0.1262   0.0000
```

Halved and averaged over the symmetry, that is:

```
-0.759  -0.064  -0.063   0.000   0.000   0.000
 0.000   0.000   0.000   0.000   0.000  -0.064
 0.000   0.000   0.000   0.000  -0.063   0.000
```

The largest static second-harmonic coefficient is d₁₁ = -0.7590 ± 0.0002 pm/V, and the root mean square for a powder is 0.347. That error bar is the program's own estimate, and leaves out the cutoff and the relaxation's tolerance, which can matter more. These are the limits at long wavelength. The indices' dispersion, which decides whether the phases can be matched, isn't included.

The error bars are numerical, and rounded up. They leave out the functional's own error, which is usually the larger, and all effects of temperature.

These are this log's own runs. The modes and the unstrained crystal's tensors are from those of the earlier logs, whose wall times name their builds.

```
Our DFT code, r²SCAN+rVV10, the stress and forces of a strained cell: 54 atoms (Pmn2_1 at rest), 8×8×1 k-points, 500 eV, 86 s (median of 12 runs) on one NVIDIA H100 GPU
```

## Limits

All values are at 0 K, for a single domain.
